# The search for the structures of Na8Li7Ga7Cu8Br30

The nominal charges in Na8Li7Ga7Cu8Br30 are Na +1, Li +1, Ga +1, Cu +1 and Br -1. A search relaxed 45748 starts, in cells of up to 60 atoms, and found 5793 distinct states, numbered from the lowest. These energies come from a learned interatomic potential, not from DFT, and are for static structures at zero pressure. They are in meV per atom above the lowest state. A structure is given by its space group, its conventional cell in Å and degrees, and one atom of each site, with its Wyckoff position and fractional coordinates. Wave vectors and meshes refer to the primitive cell that was calculated, which isn't always the one printed. An atom's neighbours are those within 1.2 times the distance of its nearest, with each distance scaled by the two atoms' covalent radii, and any within the sum of those radii.

## The course of the search

Of the states, 387 lie within 5 meV/atom of the lowest, 1569 within 10, 5318 within 25, 5793 within 50 and 5793 within 100. After the first search, 3 more lineages each began from starts of their own, and then all were merged. Before the merger the first search ended at +5.9 meV/atom, and the others at +3.4, +7.0 and +4.4. No start reached the lowest state directly: it came from changing or reordering another, so a lower state may well exist. Within 50 meV/atom of it, starts reached 5761 states, 4989 of them only once and 84 twice. By the Chao1 estimate about 146383 more in that range were missed.

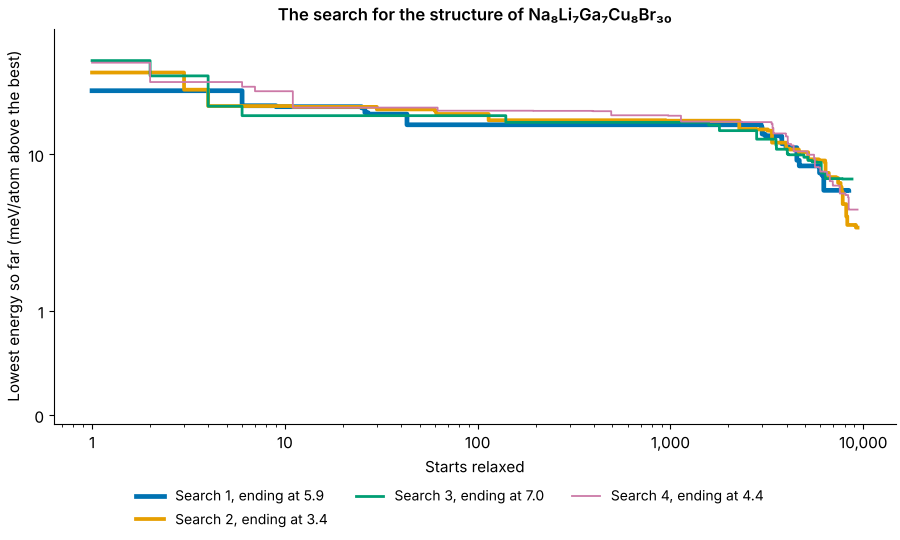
The lowest energy against the number of starts in 4 independent searches, which ended at 5.9, 3.4, 7.0 and 4.4 meV/atom above the lowest state. They were then merged, and 9,900 more starts, not shown, lowered it by 3.2 meV/atom. The energy axis is linear up to 1 meV/atom and logarithmic above.

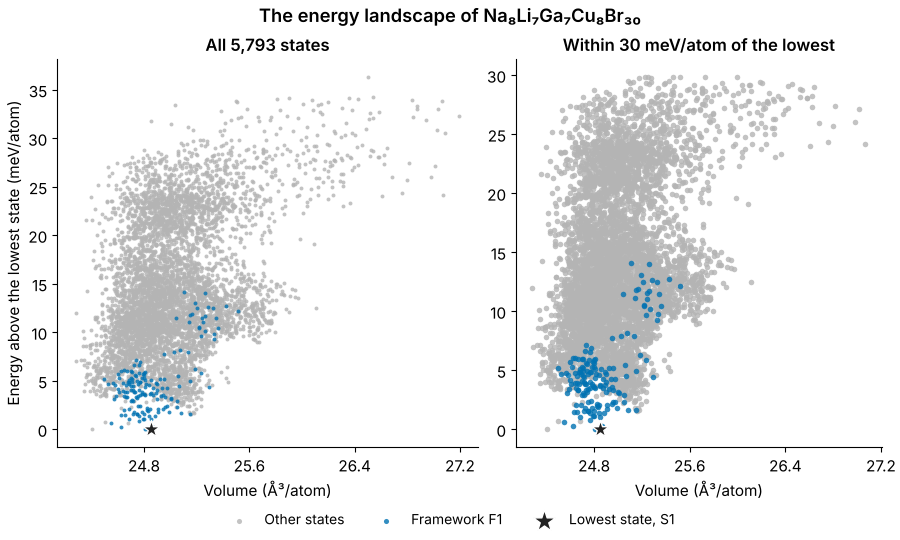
The energy and volume of the 5,793 states that the search relaxed fully, of which 5,723 lie within 30 meV/atom of the lowest. The lowest, S1, has space group P1 and 24.85 Å³/atom. Only the lower starts were followed to the end, so high states are under-counted. A framework's colour marks any state that loosely matches its geometry, in a cell of any size.

## The low-lying structures

S1, with 60 atoms in the cell that was calculated:
P1; a 10.762, b 12.657, c 13.392, α 112.4, β 96.2, γ 112.3
Na 0.443 0.444 0.969
Na 0.354 0.408 0.259
Na 0.782 0.375 0.906
Na 0.545 0.009 0.836
Na 0.104 0.040 0.201
Na 0.244 0.393 0.536
Na 0.993 0.014 0.490
Na 0.431 0.949 0.130
Li 0.817 0.173 0.299
Li 0.644 0.752 0.245
Li 0.604 0.291 0.140
Li 0.177 0.535 0.083
Li 0.946 0.214 0.042
Li 0.485 0.243 0.389
Li 0.058 0.488 0.349
Ga 0.710 0.868 0.007
Ga 0.201 0.069 0.877
Ga 0.896 0.495 0.602
Ga 0.667 0.083 0.573
Ga 0.064 0.705 0.900
Ga 0.295 0.875 0.375
Ga 0.664 0.564 0.781
Cu 0.495 0.742 0.502
Cu 0.840 0.554 0.271
Cu 0.679 0.660 0.654
Cu 0.467 0.721 0.929
Cu 0.988 0.252 0.736
Cu 0.892 0.690 0.767
Cu 0.357 0.157 0.632
Cu 0.110 0.779 0.572
Br 0.077 0.282 0.294
Br 0.826 0.939 0.226
Br 0.608 0.528 0.208
Br 0.147 0.599 0.571
Br 0.954 0.256 0.556
Br 0.702 0.862 0.455
Br 0.322 0.819 0.890
Br 0.070 0.495 0.878
Br 0.831 0.152 0.825
Br 0.378 0.171 0.178
Br 0.135 0.803 0.112
Br 0.943 0.448 0.131
Br 0.509 0.467 0.479
Br 0.255 0.133 0.441
Br 0.017 0.773 0.388
Br 0.550 0.783 0.691
Br 0.407 0.509 0.779
Br 0.175 0.176 0.727
Br 0.698 0.109 0.085
Br 0.426 0.695 0.102
Br 0.200 0.326 0.034
Br 0.797 0.403 0.361
Br 0.592 0.092 0.360
Br 0.299 0.629 0.338
Br 0.931 0.811 0.662
Br 0.603 0.324 0.688
Br 0.350 0.959 0.629
Br 0.944 0.978 0.981
Br 0.735 0.599 0.979
Br 0.514 0.236 0.935
Na has 6 Br at 2.81–3.37 Å; Li has 4 or 5 Br at 2.49–3.09 Å (uncounted ones from 3.16); Ga has 3 or 5 Br at 2.50–3.35 Å (uncounted ones from 3.39); Cu has 1 to 4 Br at 2.34–2.64 Å; Cu–Cu contacts of 2.41 Å; Ga–Cu contacts of 2.33–2.37 Å.
Volume 24.85 Å³/atom. Energy 0.0 meV/atom.
By those neighbours, the Na polyhedra share corners and edges with one another and form sheets; the Li polyhedra share corners and edges with one another and form sheets; the Ga polyhedra share corners with one another and form isolated groups; the Cu polyhedra share corners with one another and form isolated groups. All the bonds between cations and anions together form a three-dimensional network.

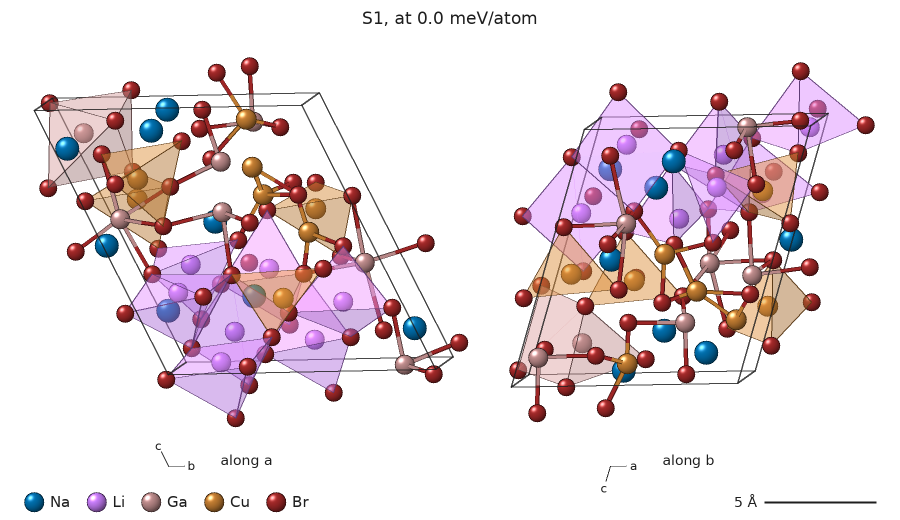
S1, at 0.0 meV/atom, seen along a (left) and along b (right), with its conventional cell outlined. Polyhedra are drawn round Li, Ga and Cu where four to nine neighbours enclose it, and the bonds of Na are left out.

S2, with 60 atoms in the cell that was calculated:
P1; a 10.799, b 12.550, c 13.334, α 111.7, β 96.5, γ 111.9
Na 0.439 0.444 0.963
Na 0.814 0.161 0.315
Na 0.357 0.416 0.263
Na 0.785 0.373 0.902
Na 0.545 0.009 0.835
Na 0.107 0.045 0.203
Na 0.243 0.387 0.534
Na 0.287 0.882 0.368
Li 0.640 0.743 0.239
Li 0.602 0.284 0.130
Li 0.404 0.956 0.129
Li 0.178 0.539 0.088
Li 0.947 0.215 0.048
Li 0.486 0.239 0.388
Li 0.060 0.493 0.349
Ga 0.713 0.869 0.010
Ga 0.207 0.082 0.888
Ga 0.908 0.503 0.609
Ga 0.665 0.077 0.578
Ga 0.069 0.712 0.902
Ga 0.985 0.986 0.508
Ga 0.669 0.567 0.777
Cu 0.473 0.737 0.499
Cu 0.831 0.540 0.270
Cu 0.684 0.663 0.648
Cu 0.472 0.727 0.932
Cu 0.999 0.257 0.738
Cu 0.896 0.693 0.763
Cu 0.358 0.164 0.632
Cu 0.116 0.784 0.571
Br 0.088 0.289 0.296
Br 0.833 0.922 0.222
Br 0.604 0.519 0.200
Br 0.155 0.603 0.572
Br 0.947 0.266 0.560
Br 0.687 0.846 0.448
Br 0.333 0.837 0.908
Br 0.073 0.500 0.881
Br 0.835 0.152 0.820
Br 0.381 0.168 0.175
Br 0.146 0.811 0.119
Br 0.937 0.442 0.129
Br 0.509 0.468 0.479
Br 0.256 0.130 0.438
Br 0.011 0.757 0.380
Br 0.557 0.789 0.689
Br 0.417 0.522 0.775
Br 0.203 0.208 0.747
Br 0.697 0.108 0.083
Br 0.426 0.690 0.098
Br 0.200 0.328 0.038
Br 0.794 0.401 0.372
Br 0.541 0.045 0.340
Br 0.292 0.638 0.331
Br 0.942 0.824 0.664
Br 0.606 0.325 0.681
Br 0.354 0.962 0.619
Br 0.947 0.981 0.983
Br 0.737 0.596 0.974
Br 0.515 0.235 0.928
Na has 6 or 7 Br at 2.79–3.15 Å; Li has 4 to 6 Br at 2.49–3.10 Å (uncounted ones from 3.08); Ga has 3 to 6 Br at 2.49–3.40 Å (uncounted ones from 3.39); Cu has 1 to 4 Br at 2.33–2.69 Å; Cu–Cu contacts of 2.42 Å; Ga–Cu contacts of 2.35–2.36 Å.
Volume 24.82 Å³/atom. Energy 0.0 meV/atom.
By those neighbours, the Na polyhedra share corners and edges with one another and form a three-dimensional network; the Li polyhedra share corners and edges with one another and form chains; the Ga polyhedra share corners and edges with one another and form isolated groups; the Cu polyhedra share corners with one another and form isolated groups. All the bonds between cations and anions together form a three-dimensional network.

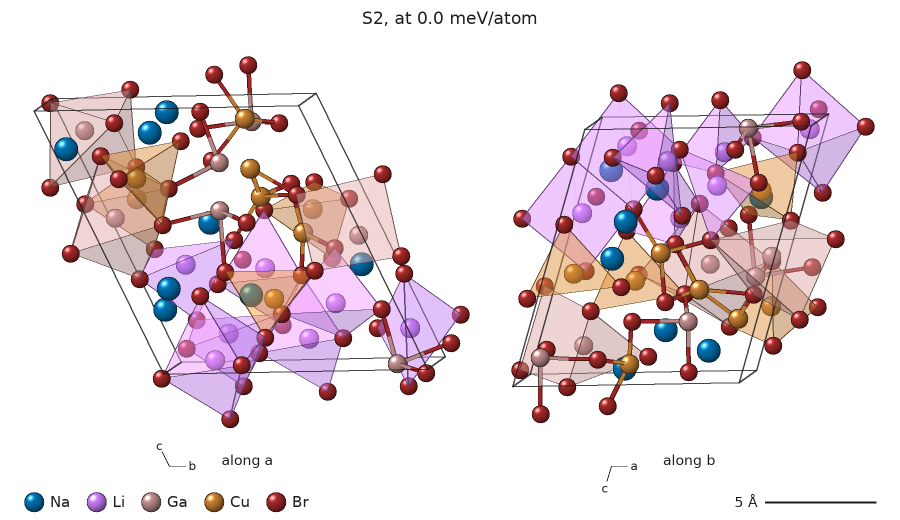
S2, at 0.0 meV/atom, seen along a (left) and along b (right), with its conventional cell outlined. Polyhedra are drawn round Li, Ga and Cu where four to nine neighbours enclose it, and the bonds of Na are left out.

S3, with 60 atoms in the cell that was calculated:
P1; a 10.710, b 12.692, c 13.459, α 112.7, β 96.2, γ 112.4
Na 0.452 0.456 0.977
Na 0.350 0.407 0.249
Na 0.788 0.377 0.910
Na 0.543 0.012 0.840
Na 0.108 0.045 0.199
Na 0.760 0.625 0.428
Na 0.243 0.386 0.528
Na 0.432 0.950 0.122
Li 0.816 0.165 0.294
Li 0.649 0.755 0.242
Li 0.630 0.314 0.141
Li 0.174 0.535 0.082
Li 0.946 0.220 0.043
Li 0.500 0.247 0.381
Li 0.052 0.490 0.335
Ga 0.710 0.866 0.002
Ga 0.207 0.078 0.886
Ga 0.916 0.484 0.600
Ga 0.670 0.085 0.576
Ga 0.058 0.703 0.897
Ga 0.292 0.889 0.369
Ga 0.659 0.553 0.779
Cu 0.497 0.748 0.500
Cu 0.988 0.945 0.538
Cu 0.672 0.662 0.670
Cu 0.467 0.718 0.922
Cu 0.983 0.257 0.731
Cu 0.881 0.652 0.742
Cu 0.343 0.145 0.614
Cu 0.124 0.782 0.567
Br 0.079 0.284 0.288
Br 0.825 0.938 0.216
Br 0.610 0.531 0.206
Br 0.155 0.598 0.560
Br 0.954 0.275 0.556
Br 0.726 0.864 0.459
Br 0.319 0.813 0.882
Br 0.071 0.492 0.879
Br 0.826 0.150 0.816
Br 0.387 0.177 0.173
Br 0.138 0.807 0.112
Br 0.942 0.444 0.132
Br 0.514 0.476 0.475
Br 0.268 0.141 0.434
Br 0.013 0.776 0.389
Br 0.557 0.792 0.688
Br 0.400 0.499 0.775
Br 0.142 0.147 0.696
Br 0.696 0.109 0.082
Br 0.427 0.696 0.098
Br 0.198 0.321 0.020
Br 0.796 0.394 0.369
Br 0.586 0.078 0.353
Br 0.308 0.637 0.333
Br 0.937 0.802 0.664
Br 0.600 0.316 0.688
Br 0.361 0.964 0.628
Br 0.946 0.982 0.978
Br 0.738 0.600 0.977
Br 0.513 0.240 0.932
Na has 6 Br at 2.77–3.09 Å; Li has 4 to 6 Br at 2.55–3.10 Å (uncounted ones from 3.15); Ga has 3 to 6 Br at 2.46–3.45 Å (uncounted ones from 3.40); Cu has 1 to 4 Br at 2.34–2.74 Å; Cu–Cu contacts of 2.42 Å; Ga–Cu contacts of 2.35–2.37 Å.
Volume 24.80 Å³/atom. Energy 0.0 meV/atom.
By those neighbours, the Na polyhedra share corners and edges with one another and form sheets; the Li polyhedra share corners and edges with one another and form sheets; the Ga polyhedra share corners and edges with one another and form isolated groups; the Cu polyhedra share corners with one another and form isolated groups. All the bonds between cations and anions together form a three-dimensional network.

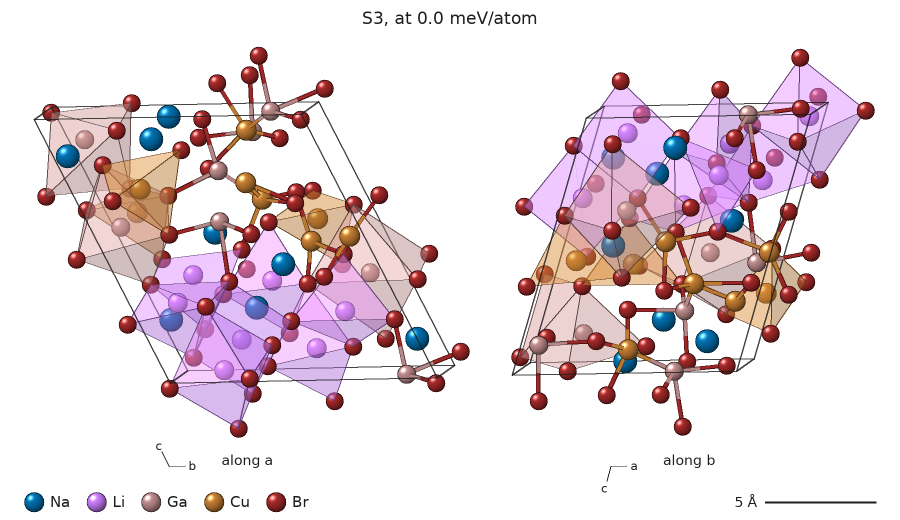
S3, at 0.0 meV/atom, seen along a (left) and along b (right), with its conventional cell outlined. Polyhedra are drawn round Li, Ga and Cu where four to nine neighbours enclose it, and the bonds of Na are left out.

S4, with 60 atoms in the cell that was calculated:
P1; a 10.661, b 12.502, c 13.162, α 111.9, β 96.1, γ 110.7
Na 0.459 0.464 0.975
Na 0.348 0.412 0.263
Na 0.795 0.362 0.887
Na 0.565 0.019 0.832
Na 0.110 0.042 0.202
Na 0.214 0.357 0.532
Na 0.948 0.209 0.044
Na 0.292 0.878 0.362
Li 0.806 0.155 0.301
Li 0.856 0.632 0.178
Li 0.624 0.298 0.147
Li 0.424 0.946 0.119
Li 0.188 0.554 0.093
Li 0.491 0.225 0.382
Li 0.041 0.492 0.340
Ga 0.711 0.855 0.001
Ga 0.234 0.096 0.912
Ga 0.910 0.483 0.601
Ga 0.756 0.654 0.450
Ga 0.058 0.701 0.892
Ga 0.986 0.008 0.531
Ga 0.665 0.545 0.751
Cu 0.605 0.829 0.270
Cu 0.458 0.774 0.515
Cu 0.668 0.626 0.607
Cu 0.495 0.742 0.854
Cu 0.010 0.257 0.734
Cu 0.888 0.678 0.739
Cu 0.370 0.164 0.629
Cu 0.172 0.796 0.616
Br 0.068 0.277 0.289
Br 0.827 0.919 0.217
Br 0.624 0.528 0.225
Br 0.158 0.586 0.564
Br 0.935 0.254 0.550
Br 0.679 0.851 0.456
Br 0.331 0.838 0.894
Br 0.084 0.494 0.873
Br 0.839 0.138 0.804
Br 0.382 0.164 0.172
Br 0.140 0.801 0.117
Br 0.934 0.454 0.128
Br 0.467 0.431 0.473
Br 0.245 0.107 0.432
Br 0.991 0.746 0.387
Br 0.572 0.782 0.689
Br 0.423 0.513 0.771
Br 0.216 0.206 0.746
Br 0.684 0.095 0.088
Br 0.431 0.701 0.095
Br 0.221 0.346 0.040
Br 0.783 0.377 0.371
Br 0.552 0.037 0.334
Br 0.287 0.636 0.333
Br 0.002 0.854 0.694
Br 0.615 0.312 0.670
Br 0.379 0.956 0.612
Br 0.954 0.963 0.978
Br 0.748 0.593 0.967
Br 0.536 0.250 0.939
Na has 6 or 7 Br at 2.77–3.38 Å; Li has 4 to 6 Br at 2.53–2.99 Å (uncounted ones from 3.07); Ga has 3 or 6 Br at 2.53–3.40 Å (uncounted ones from 3.30); Cu has 1 to 4 Br at 2.36–2.70 Å; Cu–Cu contacts of 2.48 Å; Ga–Cu contacts of 2.40 Å.
Volume 24.41 Å³/atom. Energy +0.1 meV/atom.
By those neighbours, the Na polyhedra share corners and edges with one another and form a three-dimensional network; the Li polyhedra share corners and edges with one another and form chains; the Ga polyhedra share corners and edges with one another and form isolated groups; the Cu polyhedra share corners with one another and form isolated groups. All the bonds between cations and anions together form a three-dimensional network.

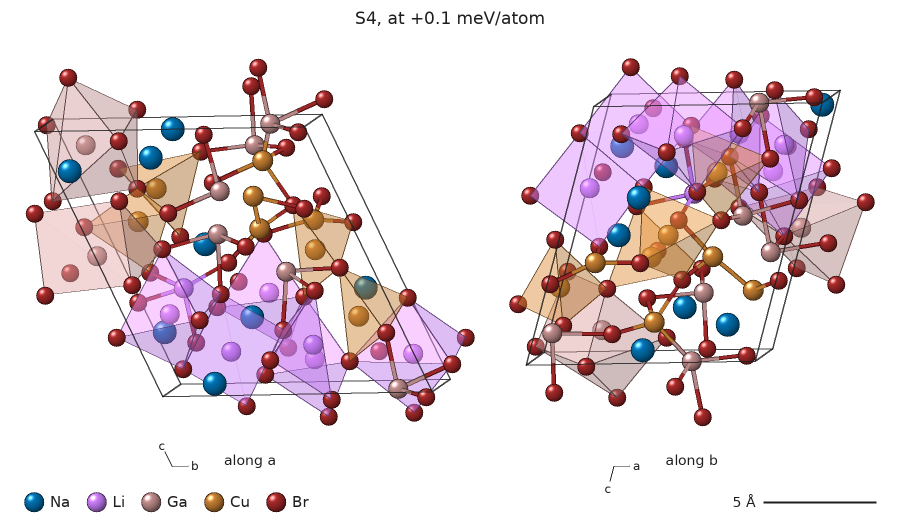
S4, at +0.1 meV/atom, seen along a (left) and along b (right), with its conventional cell outlined. Polyhedra are drawn round Li, Ga and Cu where four to nine neighbours enclose it, and the bonds of Na are left out.

S5, with 60 atoms in the cell that was calculated:
P1; a 10.779, b 12.746, c 13.394, α 113.1, β 96.5, γ 112.1
Na 0.456 0.452 0.975
Na 0.356 0.410 0.259
Na 0.784 0.376 0.904
Na 0.546 0.010 0.836
Na 0.103 0.037 0.200
Na 0.243 0.393 0.537
Na 0.991 0.014 0.481
Na 0.946 0.209 0.045
Li 0.812 0.168 0.298
Li 0.646 0.755 0.251
Li 0.606 0.291 0.143
Li 0.414 0.965 0.127
Li 0.180 0.534 0.080
Li 0.482 0.236 0.382
Li 0.060 0.489 0.353
Ga 0.705 0.860 0.009
Ga 0.205 0.074 0.871
Ga 0.891 0.499 0.604
Ga 0.658 0.082 0.562
Ga 0.070 0.708 0.903
Ga 0.299 0.874 0.376
Ga 0.666 0.566 0.783
Cu 0.500 0.746 0.509
Cu 0.844 0.556 0.273
Cu 0.679 0.656 0.653
Cu 0.460 0.717 0.936
Cu 0.988 0.253 0.728
Cu 0.895 0.705 0.780
Cu 0.359 0.156 0.631
Cu 0.111 0.778 0.572
Br 0.077 0.280 0.291
Br 0.831 0.940 0.232
Br 0.612 0.532 0.213
Br 0.147 0.601 0.576
Br 0.945 0.251 0.545
Br 0.704 0.866 0.463
Br 0.329 0.827 0.904
Br 0.070 0.495 0.875
Br 0.821 0.148 0.806
Br 0.372 0.167 0.169
Br 0.153 0.812 0.119
Br 0.949 0.458 0.131
Br 0.508 0.462 0.478
Br 0.257 0.132 0.439
Br 0.021 0.777 0.391
Br 0.550 0.780 0.697
Br 0.409 0.509 0.781
Br 0.171 0.175 0.720
Br 0.685 0.099 0.082
Br 0.427 0.695 0.108
Br 0.213 0.330 0.029
Br 0.797 0.401 0.356
Br 0.573 0.073 0.333
Br 0.301 0.629 0.344
Br 0.926 0.804 0.658
Br 0.604 0.326 0.688
Br 0.351 0.962 0.634
Br 0.940 0.958 0.974
Br 0.743 0.603 0.983
Br 0.519 0.240 0.936
Na has 6 Br at 2.79–3.16 Å; Li has 4 to 6 Br at 2.49–3.04 Å; Ga has 3 to 6 Br at 2.51–3.41 Å (uncounted ones from 3.35); Cu has 1 to 4 Br at 2.34–2.64 Å; Cu–Cu contacts of 2.42 Å; Ga–Cu contacts of 2.33–2.38 Å.
Volume 24.87 Å³/atom. Energy +0.2 meV/atom.
By those neighbours, the Na polyhedra share corners and edges with one another and form sheets; the Li polyhedra share corners and edges with one another and form sheets; the Ga polyhedra share corners with one another and form isolated groups; the Cu polyhedra share corners with one another and form isolated groups. All the bonds between cations and anions together form a three-dimensional network.

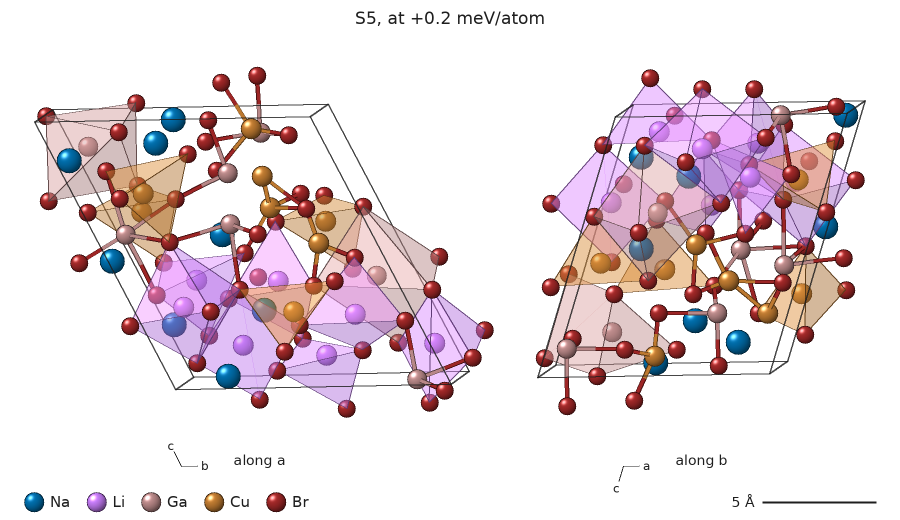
S5, at +0.2 meV/atom, seen along a (left) and along b (right), with its conventional cell outlined. Polyhedra are drawn round Li, Ga and Cu where four to nine neighbours enclose it, and the bonds of Na are left out.

S6, with 60 atoms in the cell that was calculated:
P1; a 10.653, b 12.699, c 13.235, α 112.9, β 96.2, γ 110.7
Na 0.463 0.457 0.981
Na 0.350 0.408 0.261
Na 0.789 0.361 0.890
Na 0.561 0.011 0.834
Na 0.110 0.043 0.201
Na 0.220 0.370 0.538
Na 0.984 0.013 0.493
Na 0.946 0.209 0.043
Li 0.814 0.166 0.307
Li 0.854 0.631 0.187
Li 0.625 0.305 0.150
Li 0.435 0.975 0.120
Li 0.178 0.540 0.092
Li 0.487 0.226 0.384
Li 0.044 0.487 0.344
Ga 0.711 0.859 0.010
Ga 0.224 0.091 0.898
Ga 0.903 0.483 0.602
Ga 0.753 0.670 0.462
Ga 0.057 0.699 0.897
Ga 0.294 0.873 0.363
Ga 0.662 0.545 0.760
Cu 0.610 0.845 0.279
Cu 0.471 0.773 0.518
Cu 0.664 0.631 0.621
Cu 0.468 0.722 0.934
Cu 0.994 0.255 0.733
Cu 0.884 0.676 0.749
Cu 0.367 0.158 0.632
Cu 0.167 0.796 0.613
Br 0.070 0.277 0.288
Br 0.836 0.935 0.233
Br 0.621 0.529 0.225
Br 0.152 0.588 0.568
Br 0.938 0.254 0.548
Br 0.690 0.870 0.466
Br 0.326 0.827 0.901
Br 0.080 0.492 0.878
Br 0.831 0.140 0.807
Br 0.380 0.168 0.172
Br 0.138 0.803 0.116
Br 0.936 0.457 0.135
Br 0.471 0.432 0.475
Br 0.246 0.116 0.435
Br 0.993 0.765 0.396
Br 0.561 0.776 0.692
Br 0.419 0.511 0.781
Br 0.184 0.176 0.725
Br 0.684 0.096 0.086
Br 0.428 0.691 0.106
Br 0.218 0.339 0.036
Br 0.784 0.381 0.369
Br 0.560 0.046 0.329
Br 0.294 0.626 0.340
Br 0.992 0.840 0.697
Br 0.609 0.313 0.674
Br 0.377 0.957 0.620
Br 0.943 0.960 0.978
Br 0.748 0.593 0.976
Br 0.530 0.243 0.937
Na has 6 Br at 2.81–3.23 Å; Li has 4 to 6 Br at 2.50–2.98 Å; Ga has 3 to 6 Br at 2.51–3.42 Å (uncounted ones from 3.40); Cu has 1 to 4 Br at 2.37–2.79 Å; Cu–Cu contacts of 2.48 Å; Ga–Cu contacts of 2.37–2.39 Å.
Volume 24.62 Å³/atom. Energy +0.2 meV/atom.
By those neighbours, the Na polyhedra share corners and edges with one another and form sheets; the Li polyhedra share corners and edges with one another and form isolated groups; the Ga polyhedra share corners with one another and form isolated groups; the Cu polyhedra share corners with one another and form isolated groups. All the bonds between cations and anions together form a three-dimensional network.

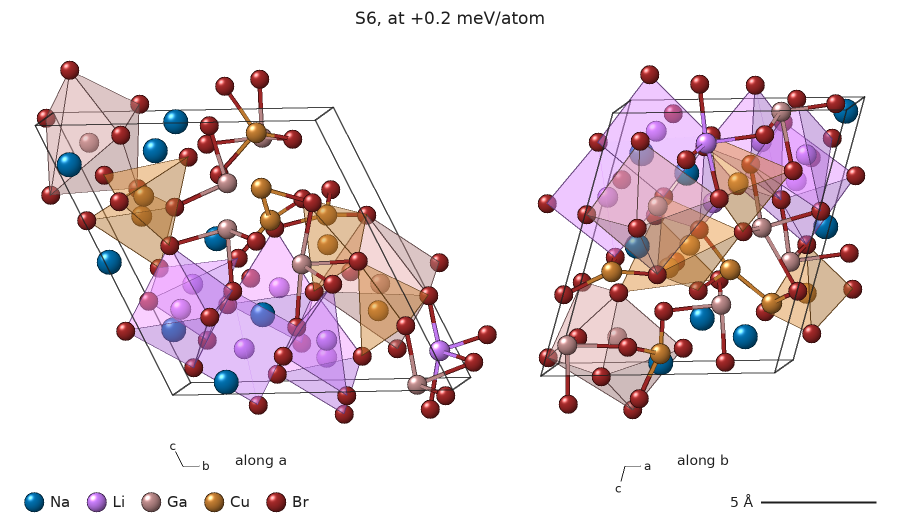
S6, at +0.2 meV/atom, seen along a (left) and along b (right), with its conventional cell outlined. Polyhedra are drawn round Li, Ga and Cu where four to nine neighbours enclose it, and the bonds of Na are left out.

S7, with 60 atoms in the cell that was calculated:
P1; a 10.667, b 12.569, c 13.498, α 113.6, β 95.7, γ 111.8
Na 0.439 0.425 0.958
Na 0.351 0.407 0.252
Na 0.789 0.375 0.909
Na 0.110 0.046 0.199
Na 0.758 0.630 0.424
Na 0.245 0.397 0.531
Na 0.997 0.009 0.474
Na 0.431 0.948 0.130
Li 0.821 0.166 0.302
Li 0.641 0.742 0.234
Li 0.636 0.304 0.139
Li 0.165 0.519 0.073
Li 0.946 0.215 0.048
Li 0.512 0.259 0.385
Li 0.045 0.494 0.340
Ga 0.705 0.872 0.005
Ga 0.209 0.059 0.878
Ga 0.904 0.492 0.610
Ga 0.675 0.089 0.573
Ga 0.068 0.706 0.897
Ga 0.288 0.868 0.356
Ga 0.662 0.567 0.786
Cu 0.489 0.751 0.513
Cu 0.574 0.039 0.776
Cu 0.676 0.682 0.678
Cu 0.464 0.717 0.932
Cu 0.994 0.247 0.730
Cu 0.889 0.687 0.766
Cu 0.358 0.162 0.623
Cu 0.122 0.781 0.564
Br 0.080 0.286 0.294
Br 0.831 0.935 0.227
Br 0.605 0.515 0.195
Br 0.150 0.602 0.572
Br 0.960 0.255 0.552
Br 0.700 0.849 0.451
Br 0.319 0.816 0.891
Br 0.067 0.488 0.873
Br 0.835 0.145 0.818
Br 0.390 0.176 0.178
Br 0.129 0.801 0.109
Br 0.938 0.438 0.130
Br 0.517 0.490 0.485
Br 0.265 0.144 0.438
Br 0.016 0.765 0.385
Br 0.546 0.807 0.706
Br 0.401 0.504 0.775
Br 0.174 0.164 0.720
Br 0.704 0.106 0.096
Br 0.419 0.688 0.100
Br 0.198 0.313 0.025
Br 0.792 0.397 0.372
Br 0.588 0.082 0.361
Br 0.302 0.632 0.342
Br 0.932 0.807 0.661
Br 0.608 0.326 0.687
Br 0.364 0.963 0.615
Br 0.943 0.975 0.978
Br 0.727 0.592 0.977
Br 0.522 0.205 0.920
Na has 6 Br at 2.82–3.20 Å; Li has 4 to 6 Br at 2.52–3.09 Å; Ga has 3 to 6 Br at 2.46–3.35 Å; Cu has 1 to 4 Br at 2.36–2.68 Å; Cu–Cu contacts of 2.42 Å; Ga–Cu contacts of 2.34–2.41 Å.
Volume 24.55 Å³/atom. Energy +0.6 meV/atom.
By those neighbours, the Na polyhedra share corners and edges with one another and form a three-dimensional network; the Li polyhedra share corners and edges with one another and form sheets; the Ga polyhedra share corners and edges with one another and form isolated groups; the Cu polyhedra share corners with one another and form isolated groups and chains. All the bonds between cations and anions together form a three-dimensional network.

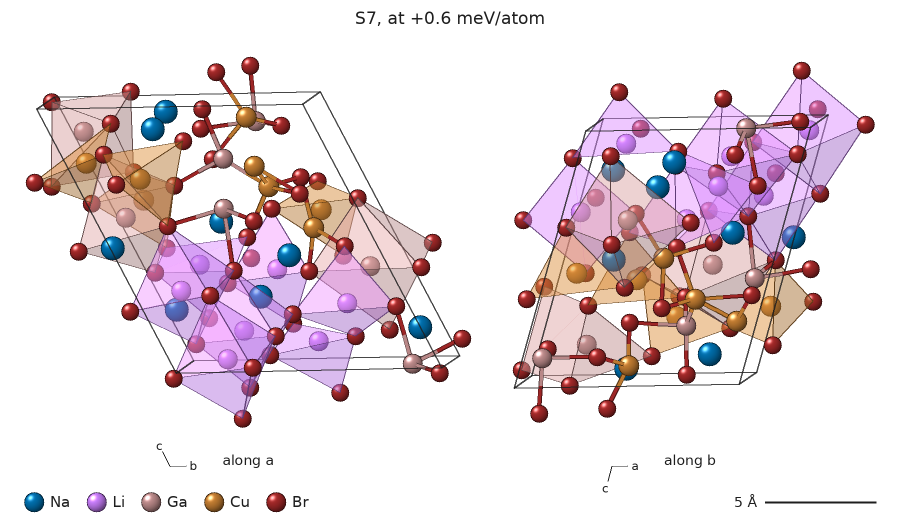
S7, at +0.6 meV/atom, seen along a (left) and along b (right), with its conventional cell outlined. Polyhedra are drawn round Li, Ga and Cu where four to nine neighbours enclose it, and the bonds of Na are left out.

S8, with 60 atoms in the cell that was calculated:
P1; a 10.708, b 12.539, c 13.219, α 111.6, β 96.9, γ 110.6
Na 0.461 0.459 0.972
Na 0.353 0.418 0.267
Na 0.795 0.371 0.895
Na 0.556 0.011 0.843
Na 0.113 0.044 0.205
Na 0.215 0.348 0.535
Na 0.028 0.984 0.527
Na 0.956 0.217 0.051
Li 0.814 0.162 0.300
Li 0.858 0.631 0.184
Li 0.623 0.300 0.151
Li 0.402 0.949 0.124
Li 0.186 0.559 0.097
Li 0.468 0.212 0.385
Li 0.053 0.503 0.344
Ga 0.720 0.868 0.011
Ga 0.235 0.102 0.909
Ga 0.907 0.487 0.600
Ga 0.652 0.062 0.570
Ga 0.057 0.707 0.898
Ga 0.766 0.647 0.450
Ga 0.666 0.560 0.759
Cu 0.615 0.845 0.276
Cu 0.428 0.730 0.518
Cu 0.670 0.628 0.605
Cu 0.480 0.735 0.931
Cu 0.009 0.267 0.741
Cu 0.890 0.680 0.742
Cu 0.372 0.161 0.632
Cu 0.168 0.789 0.619
Br 0.075 0.282 0.293
Br 0.839 0.933 0.223
Br 0.626 0.528 0.227
Br 0.163 0.584 0.571
Br 0.931 0.254 0.552
Br 0.727 0.862 0.453
Br 0.330 0.837 0.901
Br 0.084 0.498 0.878
Br 0.836 0.146 0.809
Br 0.382 0.167 0.175
Br 0.143 0.802 0.114
Br 0.941 0.458 0.129
Br 0.468 0.428 0.477
Br 0.243 0.103 0.435
Br 0.995 0.730 0.393
Br 0.587 0.792 0.684
Br 0.426 0.526 0.778
Br 0.203 0.203 0.737
Br 0.693 0.105 0.088
Br 0.437 0.696 0.100
Br 0.225 0.348 0.040
Br 0.793 0.383 0.371
Br 0.563 0.043 0.328
Br 0.297 0.641 0.334
Br 0.003 0.855 0.698
Br 0.612 0.322 0.680
Br 0.372 0.964 0.633
Br 0.953 0.968 0.979
Br 0.751 0.600 0.975
Br 0.536 0.251 0.942
Na has 5 or 6 Br at 2.81–3.25 Å; Li has 4 to 6 Br at 2.52–3.03 Å; Ga has 3 or 6 Br at 2.52–3.35 Å (uncounted ones from 3.23); Cu has 1 to 4 Br at 2.29–2.59 Å; Cu–Cu contacts of 2.50 Å; Ga–Cu contacts of 2.36–2.40 Å.
Volume 24.68 Å³/atom. Energy +0.7 meV/atom.
By those neighbours, the Na polyhedra share corners and edges with one another and form sheets; the Li polyhedra share corners and edges with one another and form isolated groups; the Ga polyhedra share corners with one another and form isolated groups; the Cu polyhedra share corners with one another and form isolated groups. All the bonds between cations and anions together form a three-dimensional network.

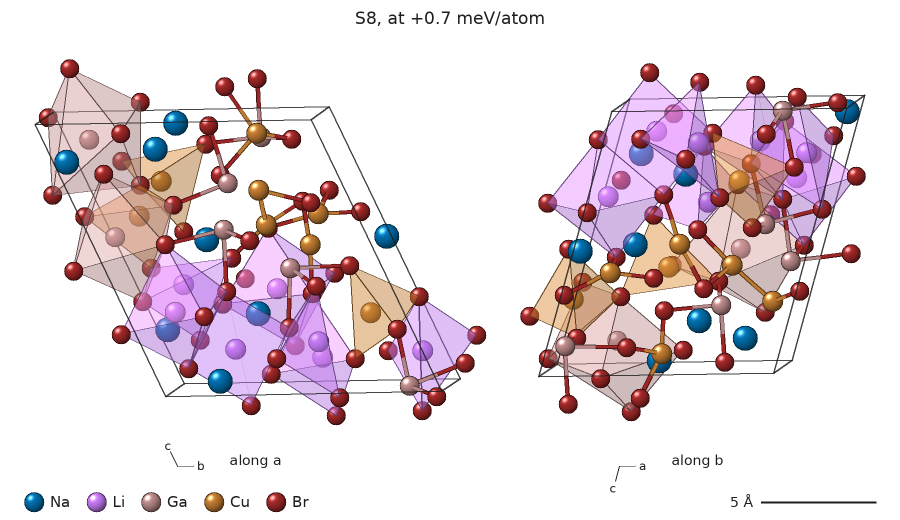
S8, at +0.7 meV/atom, seen along a (left) and along b (right), with its conventional cell outlined. Polyhedra are drawn round Li, Ga and Cu where four to nine neighbours enclose it, and the bonds of Na are left out.

S9, with 60 atoms in the cell that was calculated:
P1; a 10.654, b 12.613, c 13.214, α 112.6, β 96.1, γ 110.9
Na 0.467 0.472 0.986
Na 0.350 0.402 0.257
Na 0.794 0.365 0.891
Na 0.565 0.020 0.837
Na 0.107 0.040 0.198
Na 0.218 0.361 0.533
Na 0.985 0.011 0.495
Na 0.948 0.209 0.043
Li 0.811 0.162 0.301
Li 0.855 0.632 0.182
Li 0.622 0.298 0.147
Li 0.426 0.949 0.117
Li 0.188 0.548 0.092
Li 0.480 0.220 0.379
Li 0.048 0.488 0.342
Ga 0.708 0.853 0.001
Ga 0.227 0.092 0.901
Ga 0.905 0.479 0.597
Ga 0.758 0.666 0.456
Ga 0.058 0.696 0.891
Ga 0.298 0.868 0.356
Ga 0.663 0.541 0.751
Cu 0.605 0.836 0.281
Cu 0.468 0.787 0.522
Cu 0.668 0.625 0.610
Cu 0.490 0.735 0.851
Cu 0.998 0.257 0.732
Cu 0.886 0.673 0.742
Cu 0.369 0.164 0.631
Cu 0.178 0.796 0.623
Br 0.070 0.275 0.286
Br 0.828 0.924 0.221
Br 0.623 0.530 0.224
Br 0.158 0.584 0.568
Br 0.937 0.250 0.545
Br 0.692 0.869 0.468
Br 0.329 0.833 0.892
Br 0.085 0.493 0.875
Br 0.833 0.141 0.806
Br 0.380 0.161 0.169
Br 0.139 0.803 0.111
Br 0.943 0.462 0.133
Br 0.469 0.429 0.472
Br 0.243 0.110 0.430
Br 0.990 0.762 0.392
Br 0.574 0.781 0.692
Br 0.420 0.506 0.773
Br 0.186 0.177 0.723
Br 0.684 0.095 0.085
Br 0.430 0.706 0.105
Br 0.221 0.343 0.034
Br 0.790 0.383 0.367
Br 0.563 0.049 0.334
Br 0.299 0.624 0.341
Br 0.999 0.842 0.694
Br 0.613 0.309 0.671
Br 0.381 0.957 0.619
Br 0.948 0.961 0.976
Br 0.750 0.596 0.971
Br 0.532 0.250 0.938
Na has 6 Br at 2.80–3.40 Å; Li has 4 to 6 Br at 2.50–3.02 Å; Ga has 3 to 6 Br at 2.52–3.36 Å (uncounted ones from 3.31); Cu has 1 to 4 Br at 2.36–2.71 Å; Cu–Cu contacts of 2.48 Å; Ga–Cu contacts of 2.39–2.41 Å.
Volume 24.50 Å³/atom. Energy +0.7 meV/atom.
By those neighbours, the Na polyhedra share corners and edges with one another and form sheets; the Li polyhedra share corners and edges with one another and form chains; the Ga polyhedra share corners with one another and form isolated groups; the Cu polyhedra share corners with one another and form isolated groups. All the bonds between cations and anions together form a three-dimensional network.

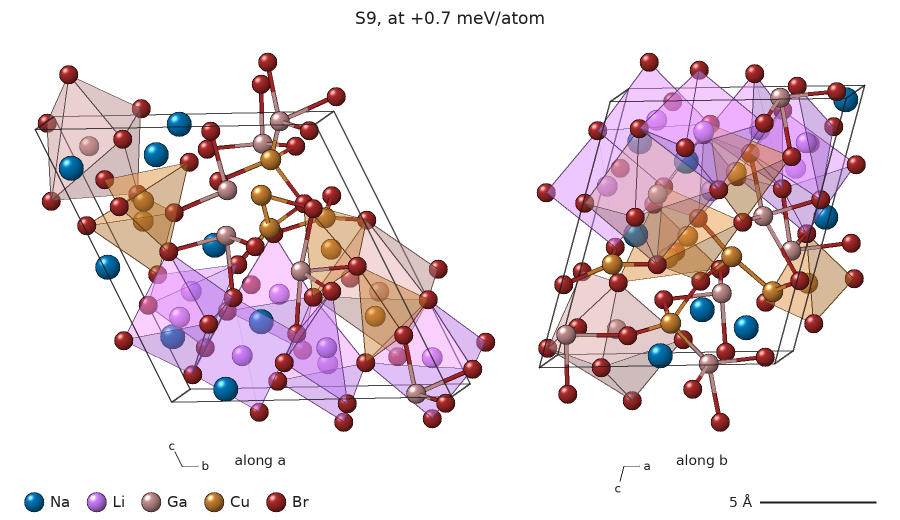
S9, at +0.7 meV/atom, seen along a (left) and along b (right), with its conventional cell outlined. Polyhedra are drawn round Li, Ga and Cu where four to nine neighbours enclose it, and the bonds of Na are left out.

S10, with 60 atoms in the cell that was calculated:
P1; a 10.690, b 12.792, c 13.490, α 113.7, β 95.8, γ 112.7
Na 0.434 0.435 0.966
Na 0.345 0.400 0.252
Na 0.781 0.372 0.900
Na 0.546 0.006 0.838
Na 0.114 0.047 0.201
Na 0.760 0.630 0.424
Na 0.248 0.397 0.537
Na 0.000 0.013 0.476
Li 0.821 0.164 0.288
Li 0.643 0.749 0.240
Li 0.656 0.332 0.145
Li 0.397 0.959 0.128
Li 0.169 0.525 0.081
Li 0.524 0.250 0.368
Li 0.048 0.484 0.341
Ga 0.712 0.868 0.007
Ga 0.206 0.068 0.876
Ga 0.897 0.498 0.615
Ga 0.661 0.083 0.555
Ga 0.070 0.703 0.904
Ga 0.296 0.877 0.372
Ga 0.665 0.565 0.790
Cu 0.487 0.744 0.505
Cu 0.681 0.657 0.665
Cu 0.469 0.717 0.938
Cu 0.996 0.249 0.727
Cu 0.898 0.723 0.802
Cu 0.925 0.239 0.013
Cu 0.358 0.152 0.624
Cu 0.126 0.776 0.558
Br 0.087 0.286 0.304
Br 0.837 0.937 0.227
Br 0.598 0.524 0.204
Br 0.148 0.601 0.575
Br 0.948 0.246 0.546
Br 0.704 0.856 0.456
Br 0.337 0.830 0.911
Br 0.069 0.490 0.874
Br 0.818 0.143 0.800
Br 0.384 0.168 0.165
Br 0.146 0.808 0.120
Br 0.934 0.452 0.129
Br 0.521 0.469 0.478
Br 0.270 0.137 0.439
Br 0.018 0.770 0.386
Br 0.551 0.779 0.691
Br 0.403 0.505 0.779
Br 0.176 0.170 0.723
Br 0.734 0.108 0.069
Br 0.419 0.681 0.100
Br 0.179 0.306 0.026
Br 0.789 0.389 0.355
Br 0.577 0.060 0.318
Br 0.296 0.626 0.336
Br 0.932 0.795 0.658
Br 0.609 0.326 0.687
Br 0.364 0.965 0.632
Br 0.949 0.944 0.967
Br 0.733 0.594 0.982
Br 0.519 0.235 0.935
Na has 6 or 7 Br at 2.76–3.45 Å; Li has 4 or 5 Br at 2.49–3.00 Å (uncounted ones from 3.08); Ga has 2 to 6 Br at 2.46–3.42 Å (uncounted ones from 3.25); Cu has 2 to 4 Br at 2.34–2.64 Å; Ga–Cu contacts of 2.34–2.39 Å; Cu–Cu contacts of 2.43 Å.
Volume 24.76 Å³/atom. Energy +0.8 meV/atom.
By those neighbours, the Na polyhedra share corners and edges with one another and form sheets; the Li polyhedra share corners and edges with one another and form sheets; the Ga polyhedra share corners and edges with one another and form isolated groups; the Cu polyhedra share corners with one another and form isolated groups. All the bonds between cations and anions together form a three-dimensional network.

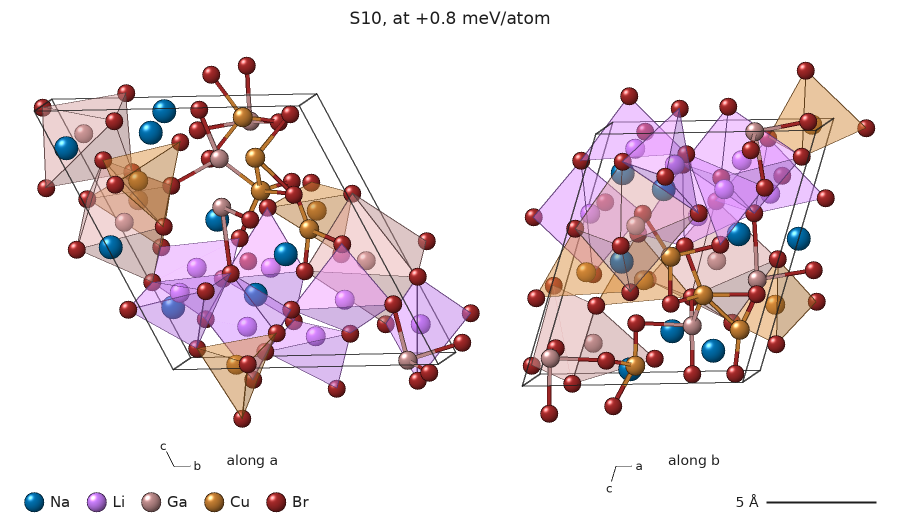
S10, at +0.8 meV/atom, seen along a (left) and along b (right), with its conventional cell outlined. Polyhedra are drawn round Li, Ga and Cu where four to nine neighbours enclose it, and the bonds of Na are left out.

S11, with 60 atoms in the cell that was calculated:
P1; a 10.829, b 12.716, c 13.361, α 113.0, β 96.8, γ 112.1
Na 0.464 0.463 0.984
Na 0.360 0.411 0.259
Na 0.786 0.377 0.905
Na 0.543 0.010 0.835
Na 0.106 0.039 0.204
Na 0.244 0.395 0.536
Na 0.987 0.009 0.476
Na 0.948 0.208 0.044
Li 0.813 0.170 0.298
Li 0.607 0.287 0.140
Li 0.412 0.963 0.127
Li 0.183 0.537 0.084
Li 0.481 0.236 0.383
Li 0.060 0.489 0.351
Li 0.361 0.171 0.646
Ga 0.706 0.858 0.008
Ga 0.202 0.074 0.873
Ga 0.892 0.500 0.603
Ga 0.658 0.080 0.560
Ga 0.072 0.707 0.902
Ga 0.301 0.874 0.377
Ga 0.673 0.567 0.784
Cu 0.642 0.761 0.252
Cu 0.497 0.743 0.509
Cu 0.844 0.557 0.270
Cu 0.682 0.658 0.655
Cu 0.461 0.714 0.934
Cu 0.983 0.252 0.727
Cu 0.900 0.707 0.779
Cu 0.113 0.780 0.574
Br 0.078 0.280 0.291
Br 0.830 0.937 0.232
Br 0.617 0.542 0.217
Br 0.148 0.601 0.575
Br 0.943 0.252 0.544
Br 0.701 0.862 0.461
Br 0.331 0.825 0.903
Br 0.074 0.496 0.876
Br 0.818 0.147 0.806
Br 0.374 0.167 0.169
Br 0.153 0.812 0.119
Br 0.950 0.458 0.131
Br 0.509 0.463 0.478
Br 0.260 0.134 0.443
Br 0.024 0.777 0.389
Br 0.551 0.780 0.698
Br 0.412 0.505 0.781
Br 0.157 0.167 0.718
Br 0.685 0.098 0.080
Br 0.429 0.701 0.111
Br 0.215 0.333 0.029
Br 0.797 0.401 0.354
Br 0.574 0.074 0.333
Br 0.300 0.628 0.342
Br 0.928 0.806 0.658
Br 0.618 0.330 0.688
Br 0.350 0.964 0.634
Br 0.941 0.958 0.976
Br 0.749 0.606 0.984
Br 0.518 0.243 0.935
Na has 6 Br at 2.80–3.13 Å; Li has 4 to 6 Br at 2.50–3.00 Å (uncounted ones from 3.08); Ga has 3 to 6 Br at 2.50–3.39 Å (uncounted ones from 3.31); Cu has 1 to 4 Br at 2.33–2.64 Å; Cu–Cu contacts of 2.42 Å; Ga–Cu contacts of 2.33–2.38 Å.
Volume 24.85 Å³/atom. Energy +1.0 meV/atom.
By those neighbours, the Na polyhedra share corners and edges with one another and form sheets; the Li polyhedra share corners and edges with one another and form isolated groups; the Ga polyhedra share corners with one another and form isolated groups; the Cu polyhedra share corners with one another and form isolated groups. All the bonds between cations and anions together form a three-dimensional network.

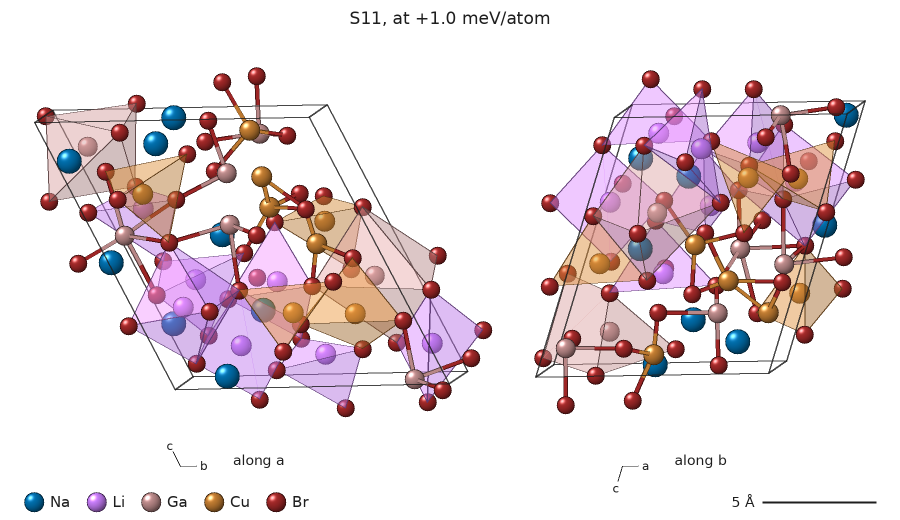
S11, at +1.0 meV/atom, seen along a (left) and along b (right), with its conventional cell outlined. Polyhedra are drawn round Li, Ga and Cu where four to nine neighbours enclose it, and the bonds of Na are left out.

S21, with 60 atoms in the cell that was calculated:
P1; a 10.703, b 13.163, c 13.247, α 113.3, β 112.9, γ 95.4
Na 0.505 0.004 0.554
Na 0.651 0.748 0.615
Na 0.449 0.166 0.000
Na 0.866 0.800 0.975
Na 0.762 0.476 0.652
Na 0.900 0.214 0.743
Na 0.049 0.963 0.845
Na 0.449 0.581 0.751
Li 0.141 0.645 0.808
Li 0.163 0.778 0.320
Li 0.329 0.846 0.685
Li 0.965 0.534 0.977
Li 0.265 0.563 0.446
Li 0.978 0.669 0.491
Li 0.868 0.382 0.164
Ga 0.331 0.998 0.214
Ga 0.305 0.411 0.910
Ga 0.973 0.127 0.261
Ga 0.662 0.183 0.322
Ga 0.695 0.664 0.210
Ga 0.330 0.262 0.429
Ga 0.574 0.321 0.812
Cu 0.675 0.037 0.874
Cu 0.365 0.706 0.151
Cu 0.023 0.248 0.473
Cu 0.531 0.459 0.247
Cu 0.090 0.994 0.522
Cu 0.132 0.330 0.085
Cu 0.545 0.868 0.023
Cu 0.691 0.007 0.316
Br 0.927 0.722 0.768
Br 0.129 0.742 0.107
Br 0.368 0.765 0.490
Br 0.860 0.369 0.447
Br 0.032 0.455 0.802
Br 0.321 0.524 0.163
Br 0.750 0.155 0.096
Br 0.925 0.107 0.523
Br 0.171 0.203 0.919
Br 0.583 0.826 0.832
Br 0.785 0.903 0.175
Br 0.083 0.883 0.623
Br 0.491 0.508 0.538
Br 0.722 0.565 0.891
Br 0.972 0.618 0.282
Br 0.468 0.275 0.248
Br 0.621 0.234 0.581
Br 0.880 0.342 0.964
Br 0.345 0.947 0.985
Br 0.549 0.872 0.338
Br 0.775 0.999 0.731
Br 0.188 0.625 0.623
Br 0.398 0.668 0.966
Br 0.718 0.631 0.419
Br 0.119 0.363 0.272
Br 0.212 0.995 0.409
Br 0.611 0.401 0.082
Br 0.051 0.032 0.090
Br 0.270 0.340 0.630
Br 0.447 0.072 0.766
Na has 6 Br at 2.82–3.15 Å; Li has 4 or 5 Br at 2.49–2.78 Å; Ga has 2 to 6 Br at 2.51–3.46 Å (uncounted ones from 3.27); Cu has 3 or 4 Br at 2.35–2.64 Å; Ga–Cu contacts of 2.34 Å.
Volume 25.16 Å³/atom. Energy +1.5 meV/atom.
By those neighbours, the Na polyhedra share corners and edges with one another and form sheets; the Li polyhedra share corners and edges with one another and form chains; the Ga polyhedra share corners and edges with one another and form chains; the Cu polyhedra share corners with one another and form isolated groups. All the bonds between cations and anions together form a three-dimensional network.

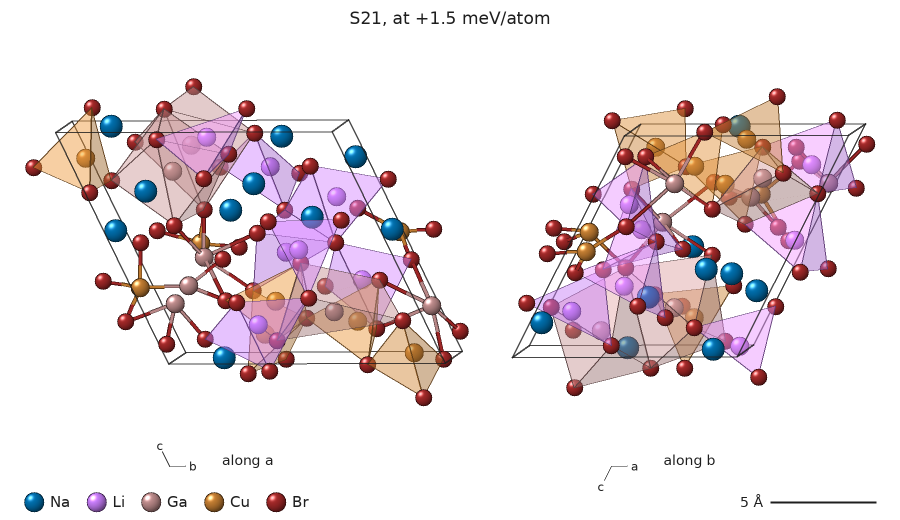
S21, at +1.5 meV/atom, seen along a (left) and along b (right), with its conventional cell outlined. Polyhedra are drawn round Li, Ga and Cu where four to nine neighbours enclose it, and the bonds of Na are left out.

S26, with 60 atoms in the cell that was calculated:
P1; a 10.739, b 13.138, c 13.258, α 112.8, β 113.3, γ 95.8
Na 0.509 0.009 0.551
Na 0.665 0.757 0.616
Na 0.452 0.173 0.995
Na 0.877 0.804 0.981
Na 0.772 0.482 0.649
Na 0.903 0.220 0.740
Na 0.055 0.968 0.841
Na 0.453 0.590 0.742
Li 0.693 0.043 0.878
Li 0.151 0.659 0.814
Li 0.333 0.845 0.683
Li 0.969 0.539 0.979
Li 0.316 0.557 0.372
Li 0.996 0.674 0.488
Li 0.870 0.389 0.163
Ga 0.344 0.003 0.214
Ga 0.308 0.418 0.898
Ga 0.981 0.131 0.264
Ga 0.673 0.189 0.314
Ga 0.704 0.676 0.214
Ga 0.338 0.273 0.426
Ga 0.576 0.324 0.805
Cu 0.377 0.709 0.153
Cu 0.032 0.258 0.475
Cu 0.548 0.466 0.246
Cu 0.094 0.997 0.517
Cu 0.168 0.790 0.322
Cu 0.126 0.316 0.079
Cu 0.552 0.872 0.019
Cu 0.701 0.017 0.320
Br 0.933 0.731 0.774
Br 0.141 0.747 0.110
Br 0.372 0.772 0.487
Br 0.870 0.377 0.448
Br 0.039 0.464 0.805
Br 0.333 0.531 0.172
Br 0.752 0.169 0.107
Br 0.935 0.115 0.525
Br 0.175 0.209 0.916
Br 0.597 0.835 0.834
Br 0.793 0.911 0.177
Br 0.091 0.889 0.622
Br 0.501 0.515 0.532
Br 0.726 0.568 0.886
Br 0.977 0.631 0.276
Br 0.477 0.281 0.244
Br 0.625 0.240 0.579
Br 0.880 0.342 0.961
Br 0.352 0.952 0.986
Br 0.555 0.882 0.338
Br 0.782 0.003 0.723
Br 0.196 0.639 0.636
Br 0.409 0.673 0.968
Br 0.734 0.637 0.423
Br 0.124 0.373 0.271
Br 0.214 0.002 0.405
Br 0.616 0.412 0.078
Br 0.049 0.040 0.087
Br 0.279 0.350 0.630
Br 0.462 0.075 0.768
Na has 6 Br at 2.82–3.15 Å; Li has 4 or 5 Br at 2.49–2.80 Å; Ga has 2 to 6 Br at 2.51–3.48 Å (uncounted ones from 3.10); Cu has 3 or 4 Br at 2.34–2.62 Å; Ga–Cu contacts of 2.34 Å.
Volume 25.18 Å³/atom. Energy +1.6 meV/atom.
By those neighbours, the Na polyhedra share corners and edges with one another and form sheets; the Li polyhedra share corners and edges with one another and form sheets; the Ga polyhedra share corners and edges with one another and form chains; the Cu polyhedra share corners with one another and form isolated groups and chains. All the bonds between cations and anions together form a three-dimensional network.

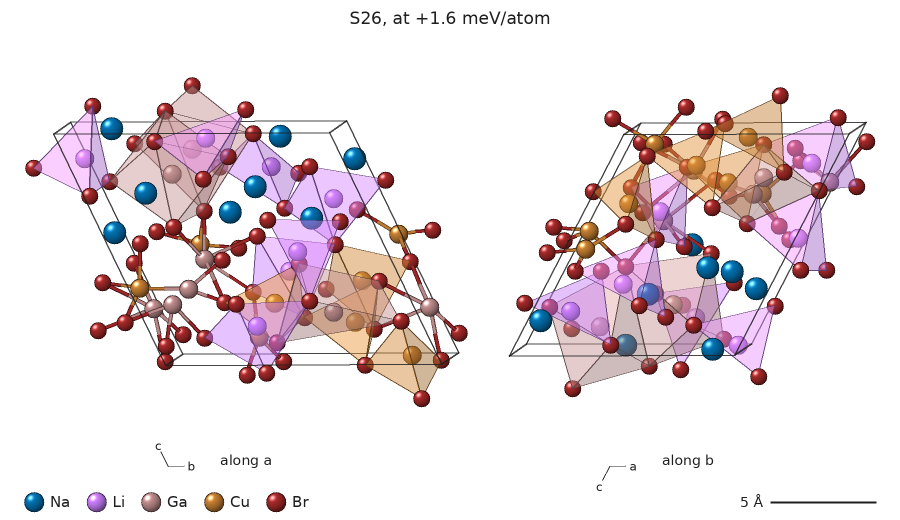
S26, at +1.6 meV/atom, seen along a (left) and along b (right), with its conventional cell outlined. Polyhedra are drawn round Li, Ga and Cu where four to nine neighbours enclose it, and the bonds of Na are left out.

S368, with 60 atoms in the cell that was calculated:
P1; a 11.900, b 12.278, c 12.509, α 66.1, β 71.9, γ 63.8
Na 0.677 0.994 0.004
Na 0.518 0.174 0.699
Na 0.157 0.807 0.321
Na 0.663 0.409 0.391
Na 0.500 0.995 0.496
Na 0.837 0.804 0.316
Na 0.337 0.375 0.402
Na 0.501 0.371 0.910
Li 0.837 0.197 0.712
Li 0.649 0.593 0.605
Li 0.952 0.437 0.410
Li 0.833 0.021 0.501
Li 0.815 0.402 0.889
Li 0.674 0.778 0.793
Li 0.689 0.186 0.187
Ga 0.327 0.783 0.809
Ga 0.488 0.819 0.294
Ga 0.011 0.806 0.807
Ga 0.317 0.581 0.611
Ga 0.477 0.607 0.089
Ga 0.010 0.604 0.624
Ga 0.175 0.601 0.100
Cu 0.047 0.950 0.970
Cu 0.108 0.075 0.440
Cu 0.920 0.440 0.056
Cu 0.246 0.266 0.219
Cu 0.226 0.332 0.874
Cu 0.070 0.097 0.136
Cu 0.408 0.954 0.966
Cu 0.121 0.245 0.650
Br 0.071 0.051 0.762
Br 0.894 0.230 0.480
Br 0.423 0.778 0.574
Br 0.229 0.068 0.242
Br 0.731 0.611 0.382
Br 0.598 0.783 0.048
Br 0.036 0.437 0.186
Br 0.885 0.620 0.866
Br 0.421 0.155 0.948
Br 0.262 0.333 0.662
Br 0.766 0.001 0.752
Br 0.595 0.189 0.452
Br 0.076 0.869 0.538
Br 0.904 0.025 0.271
Br 0.407 0.588 0.345
Br 0.221 0.894 0.066
Br 0.717 0.406 0.144
Br 0.599 0.584 0.832
Br 0.042 0.270 0.956
Br 0.902 0.415 0.656
Br 0.449 0.952 0.756
Br 0.235 0.181 0.467
Br 0.765 0.805 0.564
Br 0.602 0.000 0.251
Br 0.081 0.591 0.363
Br 0.923 0.818 0.066
Br 0.414 0.346 0.164
Br 0.242 0.523 0.873
Br 0.754 0.206 0.950
Br 0.576 0.397 0.656
Na has 6 Br at 2.85–3.35 Å; Li has 5 or 6 Br at 2.57–3.15 Å (uncounted ones from 3.19); Ga has 4 to 6 Br at 2.80–3.41 Å (uncounted ones from 3.46); Cu has 3 or 4 Br at 2.37–2.82 Å.
Volume 24.67 Å³/atom. Energy +4.9 meV/atom.
By those neighbours, the Na polyhedra share corners and edges with one another and form a three-dimensional network; the Li polyhedra share corners and edges with one another and form sheets; the Ga polyhedra share corners and edges with one another and form chains; the Cu polyhedra share corners and edges with one another and form chains. All the bonds between cations and anions together form a three-dimensional network.

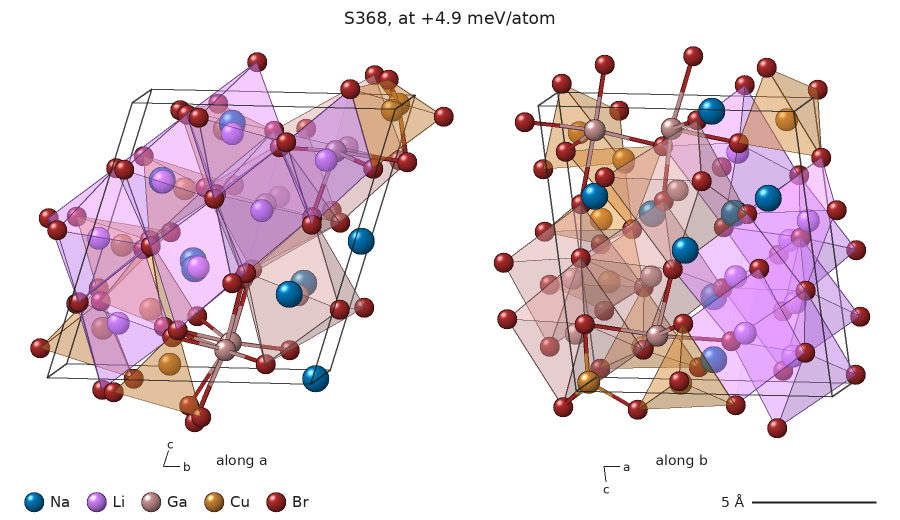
S368, at +4.9 meV/atom, seen along a (left) and along b (right), with its conventional cell outlined. Polyhedra are drawn round Li, Ga and Cu where four to nine neighbours enclose it, and the bonds of Na are left out.

S865, with 60 atoms in the cell that was calculated:
P1; a 10.924, b 12.505, c 13.030, α 109.3, β 98.8, γ 112.3
Na 0.491 0.624 0.028
Na 0.366 0.314 0.723
Na 0.499 0.384 0.459
Na 0.744 0.759 0.525
Na 0.422 0.082 0.150
Na 0.307 0.784 0.858
Na 0.547 0.165 0.902
Na 0.682 0.221 0.633
Li 0.056 0.429 0.828
Li 0.945 0.095 0.562
Li 0.208 0.478 0.569
Li 0.595 0.667 0.747
Li 0.981 0.840 0.963
Li 0.461 0.856 0.600
Li 0.815 0.270 0.386
Ga 0.980 0.350 0.120
Ga 0.862 0.065 0.846
Ga 0.341 0.555 0.286
Ga 0.208 0.247 0.992
Ga 0.662 0.461 0.200
Ga 0.916 0.836 0.244
Ga 0.254 0.995 0.412
Cu 0.040 0.180 0.306
Cu 0.806 0.525 0.896
Cu 0.877 0.537 0.650
Cu 0.201 0.939 0.697
Cu 0.018 0.681 0.443
Cu 0.197 0.718 0.179
Cu 0.568 0.949 0.304
Cu 0.712 0.004 0.050
Br 0.953 0.050 0.102
Br 0.816 0.335 0.884
Br 0.105 0.231 0.763
Br 0.947 0.358 0.605
Br 0.227 0.243 0.480
Br 0.051 0.394 0.359
Br 0.393 0.312 0.224
Br 0.215 0.544 0.041
Br 0.469 0.369 0.962
Br 0.360 0.564 0.781
Br 0.632 0.453 0.693
Br 0.470 0.621 0.535
Br 0.799 0.537 0.468
Br 0.623 0.687 0.276
Br 0.992 0.616 0.242
Br 0.765 0.695 0.005
Br 0.027 0.647 0.847
Br 0.844 0.823 0.772
Br 0.209 0.728 0.604
Br 0.021 0.907 0.534
Br 0.393 0.824 0.369
Br 0.172 0.889 0.143
Br 0.509 0.875 0.093
Br 0.257 0.012 0.903
Br 0.574 0.927 0.837
Br 0.417 0.085 0.660
Br 0.721 0.996 0.613
Br 0.556 0.164 0.395
Br 0.826 0.050 0.359
Br 0.701 0.214 0.135
Na has 6 Br at 2.79–3.10 Å; Li has 4 to 6 Br at 2.50–3.06 Å (uncounted ones from 3.14); Ga has 4 to 6 Br at 2.77–3.51 Å (uncounted ones from 3.42); Cu has 4 Br at 2.37–2.69 Å.
Volume 24.56 Å³/atom. Energy +7.3 meV/atom.
By those neighbours, the Na polyhedra share corners and edges with one another and form sheets; the Li polyhedra share corners and edges with one another and form sheets; the Ga polyhedra share corners and edges with one another and form chains; the Cu polyhedra share corners and edges with one another and form isolated groups. All the bonds between cations and anions together form a three-dimensional network.

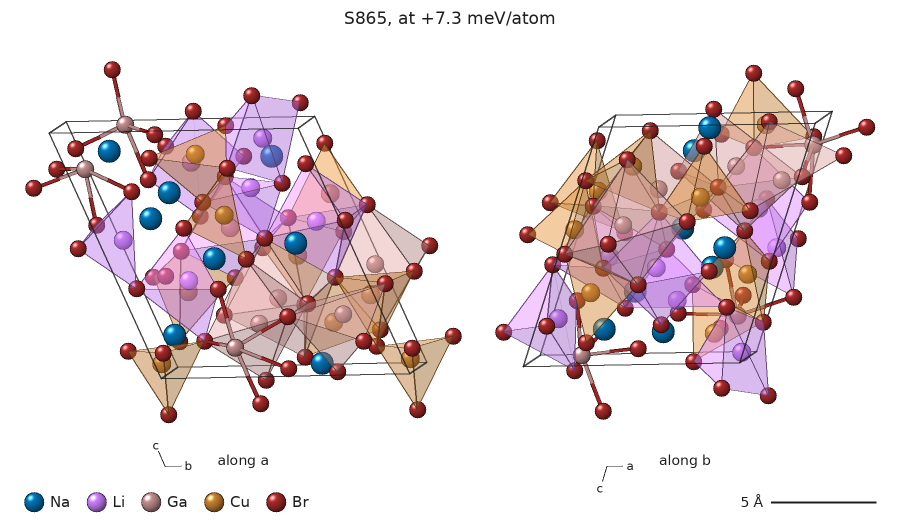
S865, at +7.3 meV/atom, seen along a (left) and along b (right), with its conventional cell outlined. Polyhedra are drawn round Li, Ga and Cu where four to nine neighbours enclose it, and the bonds of Na are left out.

S916, with 60 atoms in the cell that was calculated:
P1; a 10.865, b 12.513, c 13.056, α 107.5, β 99.2, γ 113.2
Na 0.496 0.605 0.020
Na 0.363 0.301 0.711
Na 0.502 0.394 0.461
Na 0.744 0.755 0.517
Na 0.216 0.731 0.127
Na 0.314 0.782 0.852
Na 0.534 0.144 0.895
Na 0.696 0.220 0.633
Li 0.099 0.438 0.818
Li 0.202 0.474 0.565
Li 0.601 0.665 0.751
Li 0.024 0.852 0.948
Li 0.886 0.576 0.672
Li 0.446 0.852 0.580
Li 0.808 0.292 0.402
Ga 0.952 0.342 0.105
Ga 0.867 0.055 0.834
Ga 0.333 0.557 0.295
Ga 0.209 0.225 0.979
Ga 0.667 0.457 0.194
Ga 0.923 0.851 0.240
Ga 0.267 0.007 0.406
Cu 0.942 0.070 0.553
Cu 0.033 0.176 0.309
Cu 0.793 0.514 0.901
Cu 0.185 0.931 0.675
Cu 0.021 0.616 0.410
Cu 0.436 0.139 0.203
Cu 0.594 0.887 0.292
Cu 0.688 0.001 0.054
Br 0.936 0.066 0.109
Br 0.803 0.323 0.881
Br 0.094 0.221 0.744
Br 0.954 0.395 0.615
Br 0.228 0.255 0.477
Br 0.042 0.400 0.355
Br 0.390 0.328 0.224
Br 0.211 0.490 0.035
Br 0.470 0.354 0.949
Br 0.354 0.555 0.781
Br 0.639 0.456 0.697
Br 0.470 0.623 0.540
Br 0.791 0.533 0.454
Br 0.634 0.693 0.272
Br 0.996 0.633 0.230
Br 0.778 0.701 0.001
Br 0.053 0.648 0.883
Br 0.852 0.800 0.757
Br 0.200 0.722 0.597
Br 0.015 0.904 0.515
Br 0.395 0.829 0.367
Br 0.205 0.958 0.147
Br 0.495 0.844 0.089
Br 0.242 0.988 0.875
Br 0.584 0.921 0.841
Br 0.419 0.079 0.651
Br 0.713 0.985 0.613
Br 0.550 0.179 0.406
Br 0.824 0.075 0.380
Br 0.646 0.190 0.137
Na has 6 Br at 2.81–3.15 Å; Li has 4 to 6 Br at 2.56–3.02 Å; Ga has 4 to 6 Br at 2.76–3.41 Å (uncounted ones from 3.49); Cu has 4 Br at 2.38–2.76 Å.
Volume 24.59 Å³/atom. Energy +7.6 meV/atom.
By those neighbours, the Na polyhedra share corners and edges with one another and form sheets; the Li polyhedra share corners and edges with one another and form chains; the Ga polyhedra share corners and edges with one another and form chains; the Cu polyhedra share corners with one another and form isolated groups and chains. All the bonds between cations and anions together form a three-dimensional network.

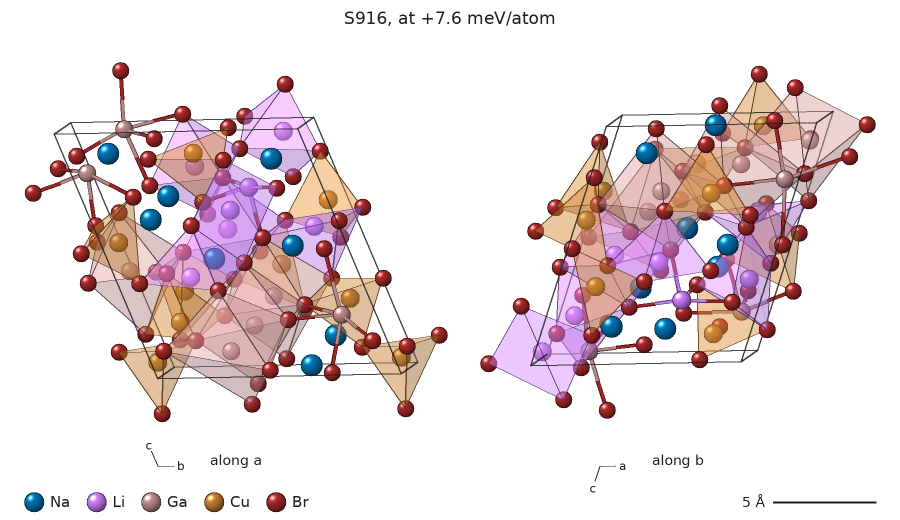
S916, at +7.6 meV/atom, seen along a (left) and along b (right), with its conventional cell outlined. Polyhedra are drawn round Li, Ga and Cu where four to nine neighbours enclose it, and the bonds of Na are left out.

The lowest state's formation energy from the elements is -1.138 eV per atom. It lies at +133.9 meV/atom against the lowest mixture of the competing phases that were tried. At 0 K in this potential, Na8Li7Ga7Cu8Br30 is unstable against decomposition into NaBr, LiBr, GaCu3, NaGaBr4 and GaCu5. In this potential, at 100, 200 and 300 K Na8Li7Ga7Cu8Br30 is unstable, and would split into GaCu3, GaCu5, LiBr, NaBr and NaGaBr4; at 450 and 600 K it is unstable, and would split into GaCu4, LiBr, NaBr and NaGaBr4; at 750 and 900 K it is unstable, and would split into GaCu4, LiBr, NaBr and GaBr3 gas.
